# Growing a film: the amorphous limit and substrates: Sr2SnB12O21, polymorph F1

The nominal charges in Sr2SnB12O21 are Sr +2, Sn +2, B +3 and O -2.

Five copies of S1, of 108 atoms each, were melted in the learned potential at 4000 K, which is superheated and no melting point, and held there for 8 ps. Each liquid was relaxed as it stood, and also cooled from 3000 to 800 K at 68.8 K/ps and then relaxed.

To melt it, the crystal was expanded and heated in steps. The slowest element's mean square displacement in each step, as the median of the five, and then in each held liquid over its second half:
```
1200 K  0.31 Å²
1600 K  0.29 Å²
2000 K  0.57 Å²
2500 K  0.94 Å²
3200 K  2.68 Å²
4000 K  6.58 Å²
in the liquids: 16.7 12.5 16.7 7.7 21.8 Å²
```

Energies in meV/atom at 0 K. Strongest Bragg peak (S1 has 0.75; above 0.5 not counted as a glass). Share of the nominal anions bonded to another one.
```
melt  quench   E - E(S1)  V/V(S1)  Bragg peak  paired anions
   1  at once     +173.5     1.32        0.12           0.00
   2  at once     +188.6     1.38        0.14           0.00
   3  at once     +186.3     1.34        0.14           0.00
   4  at once     +161.8     1.36        0.14           0.00
   5  at once     +182.1     1.33        0.15           0.00
   1  cooled      +115.8     1.37        0.14           0.00
   2  cooled      +110.4     1.38        0.14           0.00
   3  cooled      +104.7     1.43        0.12           0.00
   4  cooled      +114.1     1.37        0.11           0.00
   5  cooled      +129.3     1.38        0.18           0.00
at once: 5 glasses, lowest +161.8, mean +178.5, standard deviation 11.0
cooled: 5 glasses, lowest +104.7, mean +114.9, standard deviation 9.1
```

The samples are small and were cooled in picoseconds, so a real amorphous film would lie lower, and the limit is an upper bound. The standard deviation is between melts, and leaves out the error of the potential. Only lattices were compared, with nothing calculated of the interface or of reactions at it. Matches in large cells often arise by chance.

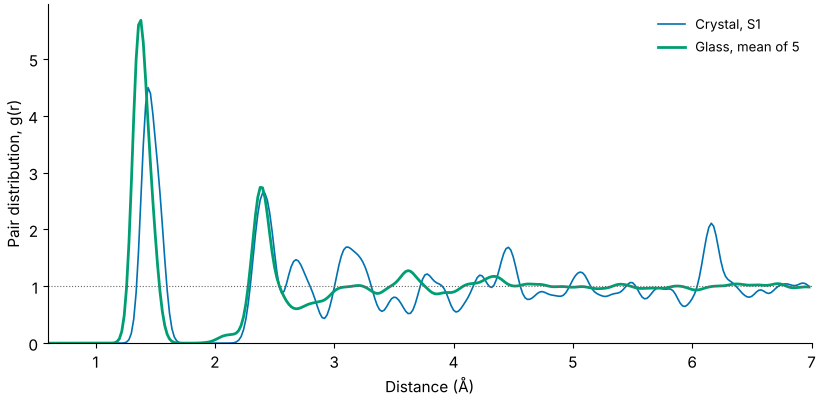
The pair distribution of all atoms in S1 and in the cooled glasses, broadened by 0.05 Å.

Each close polymorph's matches follow. Planes are indexed in the conventional cell on the first line, and a positive strain stretches the film.

```
F1: C2, a b c 11.608 4.234 4.429, angles 90.0 111.9 90.0, from DFT, at this ordering's positions with shared sites taken as one
substrate  face        film plane  cells, film:substrate  area (Å²)  film's strains (%)
BaF2       (0 0 1)     (1 0 0)                       1:1       19.0  +2.96 -1.56
SiC        (0 0 0 1)   (1 1 -1)                      1:4       32.7  +0.42 -1.24
MgO        (1 1 0)     (1 0 0)                       2:3       37.2  +0.26 -1.13
AlN        (0 0 0 1)   (1 1 -1)                      1:4       33.3  +1.31 -0.35
InP        (1 1 0)     (0 0 1)                       2:2       49.0  +1.43 -1.70
substrates that match: 5 of 29
```

Those substrates' conventional cells, in Å, as relaxed in r²SCAN+rVV10:
```
BaF2     Fm-3m     6.166 6.166 6.166
SiC      P6_3mc    3.074 3.074 10.063
MgO      Fm-3m     4.187 4.187 4.187
AlN      P6_3mc    3.101 3.101 4.969
InP      F-43m     5.887 5.887 5.887
```
